# Adsorption of small molecules: EuAs3W3O18, polymorph S1

The nominal charges in EuAs3W3O18 are Eu +3, As +5, W +6 and O -2.

## Set-up

The slabs are cut from polymorph S1, as DFT relaxed it. Its indices are those of the surface energies.

The adsorption energy is E = E_both − E_slab − E_molecule, which is negative where the molecule binds. It bears on how the crystal takes to air, and on its use as a sensor or a catalyst.

The face is (100), on its best cut. It is the upper side of the (100) slab, whose other side differs and isn't searched. It is in a slab of 100 atoms whose surface cell is 6.43 by 15.31 Å at 90.0°, with one molecule in it. The sites are searched in PET-MAD, an open machine-learned potential trained on r²SCAN, with the D3 dispersion correction added. D3 alone treats W as Au. In each try the molecule is turned at random, lowered at a random place until it touches, and relaxed together with 14 of the slab's atoms. Those over 4 Å under the top are held. So are the magnetic atoms and their nearest neighbours, out to 1.15 times each one's shortest distance, where PET-OMat had relaxed them, since PET-MAD has no spin. Any binding to them is therefore unsure, in either direction. Water is also started split, as OH and H. A molecule counts as split if its own bonds have changed. After each try the molecule is taken away and the face relaxed again. If that lies over 0.05 eV under the clean face, the molecule has also set off a change of the face, and E_slab is the changed face's energy. A try doesn't count if it gains over 6 eV, if it only swaps an H with the slab, or if the molecule or a piece of it ends over 4.5 Å from the slab.

## The search

PET-MAD returned −830.8578 eV for the clean slab, and the following for the molecules alone.

| Molecule | Energy (eV) | Bonds (Å) |
| --- | --- | --- |
| H₂O | −15.3019 | O–H 0.96, O–H 0.96 |
| CO₂ | −24.7570 | C–O 1.16, C–O 1.16 |
| CO | −16.0395 | O–C 1.13 |
| NH₃ | −20.7768 | N–H 1.01, N–H 1.01, N–H 1.01 |

### H₂O

The contacts are the shortest distance from each of the molecule's elements to the slab, and name the molecule's atom first. The height is its mean above the face's outermost atom.

| Started | Ended | Energy (eV) | E_slab (eV) | Adsorption energy (eV) | Its bonds (Å) | Closest contacts (Å) | Height (Å) | Face's largest move (Å) | Counts |
| --- | --- | --- | --- | --- | --- | --- | --- | --- | --- |
| split | whole | −847.8380 | −830.8578 | −1.678 | O–H 0.96, O–H 0.99 | H–O 1.74, O–Eu 2.39 | −0.45 | 0.07 | yes |
| whole | whole | −847.8379 | −830.8578 | −1.678 | O–H 0.96, O–H 0.99 | H–O 1.74, O–Eu 2.39 | −0.45 | 0.07 | yes |
| whole | whole | −847.8374 | −830.8578 | −1.678 | O–H 0.97, O–H 0.99 | H–O 1.75, O–Eu 2.39 | −0.47 | 0.06 | yes |
| whole | whole | −847.8277 | −830.8578 | −1.668 | O–H 0.96, O–H 0.99 | H–O 1.74, O–Eu 2.38 | −0.47 | 0.07 | yes |
| whole | whole | −847.8275 | −830.8578 | −1.668 | O–H 0.96, O–H 0.99 | H–O 1.75, O–Eu 2.38 | −0.48 | 0.07 | yes |
| split | whole | −847.8273 | −830.8578 | −1.668 | O–H 0.96, O–H 0.99 | H–O 1.75, O–Eu 2.38 | −0.49 | 0.06 | yes |
| whole | whole | −847.7317 | −830.8578 | −1.572 | O–H 0.97, O–H 0.98 | H–O 2.02, O–Eu 2.39 | −0.15 | 0.08 | yes |
| whole | whole | −847.7044 | −830.8578 | −1.545 | O–H 0.97, O–H 1.00 | H–O 1.61, O–Eu 2.35 | 0.44 | 0.25 | yes |
| whole | whole | −847.7042 | −830.8578 | −1.544 | O–H 0.97, O–H 1.00 | H–O 1.62, O–Eu 2.35 | 0.48 | 0.24 | yes |
| whole | whole | −847.7039 | −830.8578 | −1.544 | O–H 0.97, O–H 1.00 | H–O 1.61, O–Eu 2.35 | 0.47 | 0.24 | yes |
| whole | whole | −847.6469 | −830.8578 | −1.487 | O–H 0.96, O–H 0.97 | O–Eu 2.39, H–O 2.47 | 0.03 | 0.10 | yes, though still falling |
| split | split | −847.2173 | −830.8578 | −1.057 | O–H 0.96 | H–O 0.98, O–Eu 2.08 | −0.23 | 0.42 | yes |
| split | split | −847.1809 | −830.8578 | −1.021 | O–H 0.96 | H–O 0.98, O–Eu 2.07 | −0.24 | 0.41 | yes |
| split | split | −846.5606 | −830.8578 | −0.401 | O–H 0.96 | H–O 0.97, O–W 1.99 | 0.77 | 1.26 | yes |
| split | split | −846.5606 | −830.8578 | −0.401 | O–H 0.96 | H–O 0.97, O–W 1.99 | 0.77 | 1.26 | yes |
| split | split | −846.5598 | −830.8578 | −0.400 | O–H 0.96 | H–O 0.97, O–W 1.99 | 0.77 | 1.27 | yes |
| whole | whole | −846.4902 | −830.8578 | −0.330 | O–H 0.96, O–H 0.96 | H–O 2.06, O–O 3.01 | 1.44 | 0.12 | yes |
| whole | whole | −846.4301 | −830.8578 | −0.270 | O–H 0.96, O–H 0.96 | H–O 2.17, O–O 3.01 | 1.54 | 0.06 | yes |
| whole | whole | −846.4242 | −830.8578 | −0.264 | O–H 0.96, O–H 0.96 | H–O 2.03, O–O 2.95 | 2.34 | 0.03 | yes |
| split | split | −846.4157 | −830.8578 | −0.256 | O–H 0.97 | H–O 0.96, O–W 2.04 | −0.56 | 1.36 | yes |
| whole | whole | −846.3998 | −830.8578 | −0.240 | O–H 0.96, O–H 0.96 | H–O 1.96, O–O 2.90 | 2.62 | 0.04 | yes |
| whole | whole | −846.3617 | −830.8578 | −0.202 | O–H 0.96, O–H 0.96 | H–O 2.52, O–O 3.09 | 2.36 | 0.09 | yes |
| split | split | −846.1003 | −830.8578 | 0.059 | O–H 0.97 | H–O 0.98, O–Eu 2.02 | −1.45 | 0.68 | yes |
| split | split | −846.0824 | −830.8578 | 0.077 | O–H 0.96 | H–O 0.97, O–Eu 2.05 | −0.88 | 0.76 | yes |
| split | split | −845.6132 | −830.8578 | 0.547 | O–H 0.96 | H–O 0.96, O–W 1.94 | 0.19 | 1.06 | yes |
| split | split | −845.0753 | −830.8578 | 1.084 | O–H 0.96 | H–O 0.97, O–W 1.89 | −0.29 | 1.93 | yes |
| split | split | −843.3836 | −830.8578 | 2.776 | O–H 0.96 | H–O 1.00, O–W 1.95 | −0.29 | 1.13 | yes |
| split | split | −841.2253 | −830.8578 | 4.934 | O–H 0.97 | O–O 1.49, H–Eu 1.91 | 0.75 | 0.48 | yes |

### CO₂

| Started | Ended | Energy (eV) | E_slab (eV) | Adsorption energy (eV) | Its bonds (Å) | Closest contacts (Å) | Height (Å) | Face's largest move (Å) | Counts |
| --- | --- | --- | --- | --- | --- | --- | --- | --- | --- |
| whole | whole | −856.6780 | −830.8578 | −1.063 | C–O 1.15, C–O 1.17 | O–Eu 2.53, C–O 2.82 | 0.86 | 0.04 | yes |
| whole | whole | −856.6771 | −830.8578 | −1.062 | C–O 1.15, C–O 1.17 | O–Eu 2.53, C–O 2.83 | 0.88 | 0.04 | yes |
| whole | whole | −856.5910 | −830.8578 | −0.976 | C–O 1.15, C–O 1.17 | O–Eu 2.53, C–O 2.85 | 1.21 | 0.08 | yes |
| whole | whole | −856.5779 | −830.8578 | −0.963 | C–O 1.15, C–O 1.17 | O–Eu 2.53, C–O 2.87 | 1.21 | 0.08 | yes |
| whole | whole | −856.5769 | −830.8578 | −0.962 | C–O 1.15, C–O 1.17 | O–Eu 2.53, C–O 2.82 | 1.24 | 0.09 | yes |
| whole | whole | −856.5755 | −830.8578 | −0.961 | C–O 1.15, C–O 1.17 | O–Eu 2.52, C–O 2.92 | 1.17 | 0.04 | yes |
| whole | whole | −856.5720 | −830.8578 | −0.957 | C–O 1.15, C–O 1.17 | O–Eu 2.53, C–O 2.82 | 1.14 | 0.09 | yes |
| whole | whole | −856.5645 | −830.8578 | −0.950 | C–O 1.15, C–O 1.17 | O–Eu 2.53, C–O 2.86 | 1.16 | 0.06 | yes |
| whole | whole | −856.5580 | −830.8578 | −0.943 | C–O 1.15, C–O 1.17 | O–Eu 2.53, C–O 2.91 | 1.08 | 0.04 | yes |
| whole | whole | −855.9785 | −830.8578 | −0.364 | C–O 1.16, C–O 1.16 | C–O 3.14, O–O 3.30 | 1.99 | 0.07 | yes |
| whole | whole | −855.9520 | −830.8578 | −0.337 | C–O 1.16, C–O 1.16 | C–O 2.82, O–O 3.04 | 2.83 | 0.04 | yes |
| whole | whole | −855.9511 | −830.8578 | −0.336 | C–O 1.16, C–O 1.16 | C–O 2.91, O–O 3.10 | 2.18 | 0.05 | yes |
| whole | whole | −855.9146 | −830.8578 | −0.300 | C–O 1.16, C–O 1.16 | C–O 2.94, O–O 3.07 | 2.59 | 0.09 | yes |
| whole | whole | −855.9129 | −830.8578 | −0.298 | C–O 1.16, C–O 1.16 | C–O 2.79, O–O 2.99 | 2.53 | 0.04 | yes |

### CO

| Started | Ended | Energy (eV) | E_slab (eV) | Adsorption energy (eV) | Its bonds (Å) | Closest contacts (Å) | Height (Å) | Face's largest move (Å) | Counts |
| --- | --- | --- | --- | --- | --- | --- | --- | --- | --- |
| whole | whole | −847.5729 | −830.8578 | −0.676 | O–C 1.13 | O–Eu 2.58, C–O 2.94 | 0.64 | 0.05 | yes |
| whole | whole | −847.5030 | −830.8578 | −0.606 | O–C 1.12 | C–Eu 2.82, O–O 3.32 | 0.89 | 0.08 | yes |
| whole | whole | −847.5023 | −830.8578 | −0.605 | O–C 1.12 | C–Eu 2.81, O–O 3.32 | 0.87 | 0.07 | yes |
| whole | whole | −847.4975 | −830.8578 | −0.600 | O–C 1.13 | O–Eu 2.58, C–Eu 3.69 | 0.99 | 0.06 | yes |
| whole | whole | −847.4717 | −830.8578 | −0.574 | O–C 1.13 | O–Eu 2.62, C–O 3.07 | 1.24 | 0.11 | yes |
| whole | whole | −847.4698 | −830.8578 | −0.572 | O–C 1.13 | O–Eu 2.61, C–O 3.31 | 1.25 | 0.08 | yes |
| whole | whole | −847.4696 | −830.8578 | −0.572 | O–C 1.13 | O–Eu 2.62, C–O 3.08 | 1.15 | 0.06 | yes |
| whole | whole | −847.3957 | −830.8578 | −0.498 | O–C 1.12 | C–O 2.80, O–O 3.22 | 1.07 | 0.05 | yes |
| whole | whole | −847.0622 | −830.8578 | −0.165 | O–C 1.13 | C–O 3.41, O–O 4.19 | 2.85 | 0.09 | yes, though still falling |
| whole | whole | −847.0483 | −830.8578 | −0.151 | O–C 1.13 | C–O 3.40, O–O 3.46 | 2.19 | 0.04 | yes |
| whole | whole | −847.0439 | −830.8578 | −0.147 | O–C 1.13 | C–O 3.30, O–O 3.65 | 2.43 | 0.02 | yes |
| whole | whole | −847.0380 | −830.8578 | −0.141 | O–C 1.13 | C–O 3.18, O–O 3.31 | 3.17 | 0.04 | yes |
| whole | whole | −847.0260 | −830.8578 | −0.129 | O–C 1.13 | C–O 3.33, O–O 3.49 | 1.95 | 0.03 | yes |
| whole | whole | −847.0001 | −830.8578 | −0.103 | O–C 1.13 | C–O 3.39, O–O 3.41 | 2.91 | 0.03 | yes |

### NH₃

| Started | Ended | Energy (eV) | E_slab (eV) | Adsorption energy (eV) | Its bonds (Å) | Closest contacts (Å) | Height (Å) | Face's largest move (Å) | Counts |
| --- | --- | --- | --- | --- | --- | --- | --- | --- | --- |
| whole | whole | −853.3196 | −830.8578 | −1.685 | N–H 1.02, N–H 1.02, N–H 1.02 | H–O 2.28, N–Eu 2.49 | 0.11 | 0.06 | yes |
| whole | whole | −853.3193 | −830.8578 | −1.685 | N–H 1.01, N–H 1.02, N–H 1.02 | H–O 2.15, N–Eu 2.49 | 0.12 | 0.06 | yes |
| whole | whole | −853.3180 | −830.8578 | −1.683 | N–H 1.02, N–H 1.02, N–H 1.02 | H–O 2.28, N–Eu 2.49 | 0.14 | 0.06 | yes |
| whole | whole | −853.3158 | −830.8578 | −1.681 | N–H 1.02, N–H 1.02, N–H 1.02 | H–O 2.21, N–Eu 2.49 | 0.12 | 0.05 | yes |
| whole | whole | −853.3158 | −830.8578 | −1.681 | N–H 1.02, N–H 1.02, N–H 1.02 | H–O 2.28, N–Eu 2.49 | 0.11 | 0.05 | yes |
| whole | whole | −853.3143 | −830.8578 | −1.680 | N–H 1.02, N–H 1.02, N–H 1.02 | H–O 2.33, N–Eu 2.49 | 0.10 | 0.06 | yes |
| whole | whole | −853.1443 | −830.8578 | −1.510 | N–H 1.01, N–H 1.01, N–H 1.03 | H–O 1.92, N–Eu 2.48 | 0.91 | 0.19 | yes |
| whole | whole | −853.1414 | −830.8578 | −1.507 | N–H 1.01, N–H 1.01, N–H 1.03 | H–O 1.89, N–Eu 2.47 | 0.91 | 0.19 | yes |
| whole | whole | −853.1408 | −830.8578 | −1.506 | N–H 1.01, N–H 1.01, N–H 1.03 | H–O 1.95, N–Eu 2.48 | 0.92 | 0.15 | yes |
| whole | whole | −851.9023 | −830.8578 | −0.268 | N–H 1.01, N–H 1.01, N–H 1.01 | H–O 2.46, N–O 3.25 | 2.10 | 0.08 | yes |
| whole | whole | −851.8900 | −830.8578 | −0.255 | N–H 1.01, N–H 1.01, N–H 1.01 | H–O 2.48, N–O 3.21 | 2.07 | 0.08 | yes |
| whole | whole | −851.7989 | −830.8578 | −0.164 | N–H 1.01, N–H 1.01, N–H 1.01 | H–O 2.72, N–O 3.49 | 2.16 | 0.04 | yes |
| whole | whole | −851.7422 | −830.8578 | −0.108 | N–H 1.01, N–H 1.01, N–H 1.01 | H–O 2.76, N–O 3.58 | 2.94 | 0.08 | yes |
| whole | whole | −851.7328 | −830.8578 | −0.098 | N–H 1.01, N–H 1.01, N–H 1.01 | H–O 2.84, N–O 3.36 | 3.20 | 0.06 | yes |

For the most strongly bound try, NH₃, E = −853.3196 − (−830.8578) − (−20.7768) = −1.685 eV. The whole search took 10 minutes on a machine with 60 CPU cores.

## Result

| Molecule | PET-MAD (eV) | Closest contacts (Å) |
| --- | --- | --- |
| NH₃ | −1.68 | H–O 2.28, N–Eu 2.49 |
| H₂O | −1.68 | H–O 1.74, O–Eu 2.39 |
| CO₂ | −1.06 | O–Eu 2.53, C–O 2.82 |
| H₂O, split | −1.06 | H–O 0.98, O–Eu 2.08 |
| CO | −0.68 | O–Eu 2.58, C–O 2.94 |

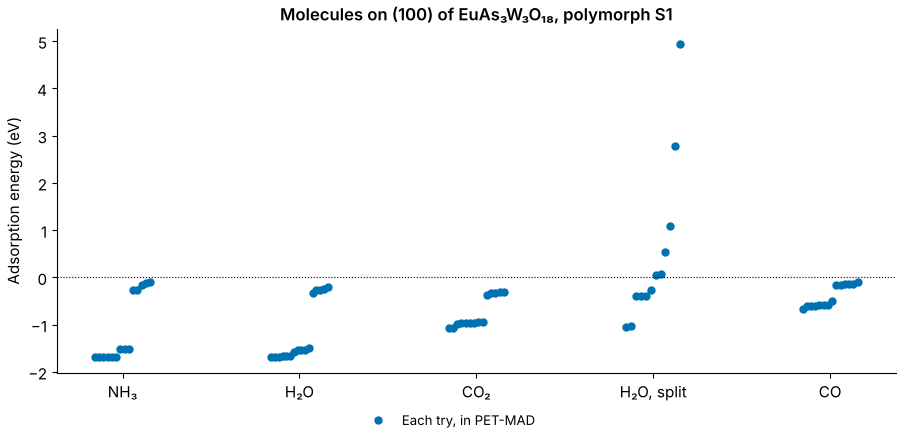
The adsorption energy at the end of each try that counts. Below zero the molecule is bound.

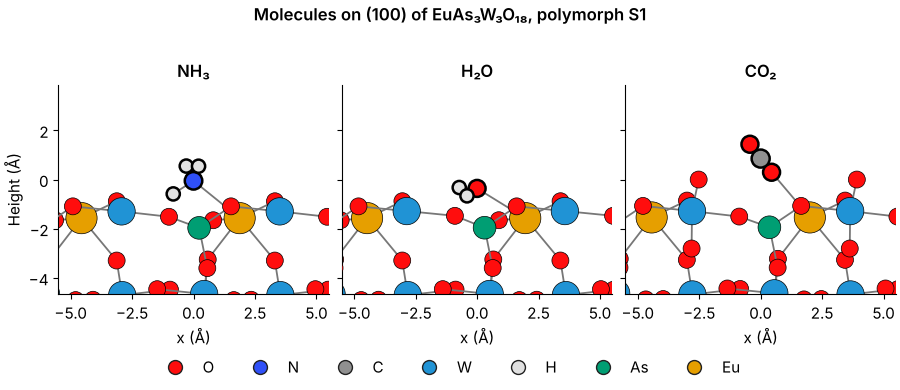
The geometries of the most strongly bound molecules in PET-MAD, seen along y, with a slice of the slab 7.2 Å deep. The molecule's atoms have heavy outlines and are drawn in front, and heights are from the face's outermost atom, which can lie outside the slice.

## Limits

These are static energies at 0 K for one molecule in each cell, with no zero-point energy or entropy. No barrier to splitting was calculated, and a search from random starts can miss the lowest site. Molecules with a spin, such as O₂, were left out, as PET-MAD has none. CO₂ was only started straight, and its lowest try stayed nearly so. Bent and bonded to the face, it might bind far more strongly. Spin–orbit coupling is left out, though it is strong in W. No try has a value in DFT, so these have no error bar.

## Warnings and later runs

These are from the report's output for this calculation, and apply here too.

PET-MAD usually overbinds CO₂. On other faces, DFT bound it more weakly in 95% of 257 checks, by a median of 0.15 eV, or 28%.
